# The electronic structure of Si3SnGeO9, state by state (part 1 of 2)

The nominal charges in Si3SnGeO9 are Si +4, Sn +2, Ge +4 and O -2. A search with a learned interatomic potential found its low states, of which a few were chosen to stand for the rest. The states were relaxed in DFT (VASP 6.6.1, r²SCAN+rVV10, PAW, a cutoff of 600 eV, no spin-orbit coupling and no U), keeping their symmetry. They were picked by the potential's energies, as the lowest states of the close polymorphs and of some unlike ones, with samples of the orderings, so some low states are left out. The relaxations used a coarser k-mesh than the final energies and bands. A structure is given by its space group, its conventional cell in Å and degrees, and one atom of each site, with its Wyckoff position and fractional coordinates. Wave vectors and meshes refer to the primitive cell that was calculated, which isn't always the one printed. An atom's neighbours are those within 1.2 times the distance of its nearest, with each distance scaled by the two atoms' covalent radii, and any within the sum of those radii.

F1-1, one ordering of polymorph F1, has 56 atoms in the cell that was calculated.
Its relaxation, from the learned potential's structure, with the volume in Å³/atom, the pressure in GPa, the largest force in eV/Å and the energy in meV/atom above the last step's:
14.463 +1.74 0.429 +2.45
14.176 +2.02 0.435 +1.78
14.151 -0.28 0.184 +0.41
14.241 -0.59 0.159 +0.64
14.185 +0.18 0.064 +0.11
14.142 +0.04 0.046 +0.06
14.122 -0.02 0.057 +0.01
14.150 -0.12 0.064 +0.05
14.119 +0.07 0.013 0.00
Relaxed:
P-1; a 4.986, b 8.206, c 19.466, α 95.3, β 93.0, γ 92.9
Si 2i 0.292 0.869 0.353
Si 2i 0.261 0.664 0.609
Si 2i 0.215 0.289 0.603
Si 2i 0.250 0.176 0.449
Si 2i 0.342 0.363 0.851
Si 2i 0.164 0.787 0.103
Sn 2i 0.701 0.587 0.743
Sn 2i 0.691 0.065 0.246
Ge 2i 0.254 0.161 0.104
Ge 2i 0.256 0.664 0.952
O 2i 0.011 0.780 0.598
O 2i 0.504 0.306 0.444
O 2i 0.332 0.995 0.423
O 2i 0.522 0.285 0.633
O 2i 0.170 0.184 0.528
O 2i 0.982 0.794 0.345
O 2i 0.146 0.476 0.595
O 2i 0.615 0.292 0.313
O 2i 0.633 0.044 0.714
O 2i 0.006 0.307 0.108
O 2i 0.515 0.819 0.960
O 2i 0.392 0.481 0.923
O 2i 0.470 0.792 0.136
O 2i 0.119 0.665 0.033
O 2i 0.034 0.287 0.843
O 2i 0.087 0.969 0.087
O 2i 0.589 0.800 0.813
O 2i 0.589 0.549 0.215
Si has 4 O at 1.58–1.65 Å; Sn has 3 O at 2.03–2.23 Å; Ge has 4 O at 1.73–1.76 Å.
By those neighbours, the Si polyhedra share corners with one another and form chains and sheets; the Sn polyhedra share edges with one another and form isolated groups; the Ge polyhedra share corners with one another and form chains. All the bonds between cations and anions together form a three-dimensional network.

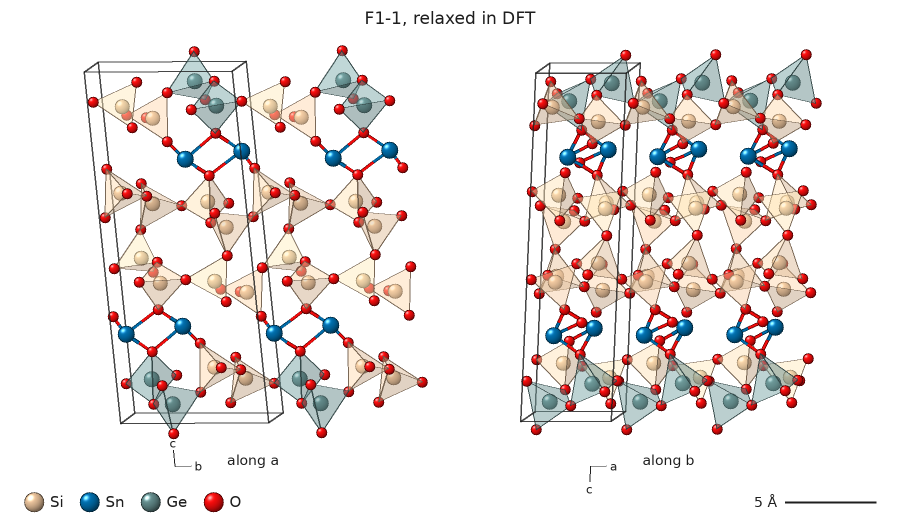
F1-1, relaxed in DFT, seen along a (left) and along b (right), with its conventional cell outlined. Polyhedra are drawn round Si and Ge.

Volume 14.12 Å³/atom. Energy 0.0 meV/atom above DFT's lowest, where the learned potential had 0.0 above its own lowest of these.
On the final k-mesh, 5×3×2, the largest force is 0.013 eV/Å.
The gap is 3.19 eV, and the smallest direct one 3.39 eV.
The valence top lies at k = (0.400, 0.333, 0.500) in the calculated cell's axes, and is, by the weights at the k-mesh's own edge, 57% O p, 23% Sn s and 16% Sn p, 2-fold degenerate or nearly so. Its inverse masses along x, y and z, as a mean over those bands, are 0.32, 0.08 and 0.00 per electron mass.
The conduction bottom lies at k = (0.000, 0.000, 0.000) in the calculated cell's axes, and is, by the weights at the k-mesh's own edge, 26% O s, 24% Ge s, 24% O p and 20% Sn p. Its inverse masses along x, y and z are 1.61, 1.31 and 0.43 per electron mass.
The relaxation and the bands in r²SCAN+rVV10 took 6820 s on 16 CPU cores (AMD EPYC).
In our DFT code, on that code's own k-mesh, r²SCAN without rVV10 gives a gap of 3.28 eV and the hybrid with 35.3% exact exchange 5.76 eV. That share is 1/ε∞, with ε∞ = 2.83 from r²SCAN's linear response for this state. Adding the shift gives 5.67 eV.
The density of states per eV and atom, smeared by 0.1 eV, against the energy in eV from the valence top. An orbital's share counts only what lies in the atoms' spheres. Energies with no states are left out. Columns: total, O p, Si p, Sn p.
-8.0: 0.23 0.12 0.02 0.00
-7.8: 0.23 0.13 0.03 0.00
-7.6: 0.19 0.10 0.02 0.00
-7.4: 0.19 0.10 0.02 0.00
-7.2: 0.36 0.19 0.05 0.00
-7.0: 0.47 0.27 0.07 0.00
-6.8: 0.48 0.28 0.07 0.00
-6.6: 0.68 0.41 0.10 0.00
-6.4: 0.49 0.29 0.06 0.00
-6.2: 0.27 0.16 0.02 0.00
-6.0: 0.13 0.08 0.01 0.00
-5.8: 0.03 0.02 0.00 0.00
-5.6: 0.09 0.05 0.01 0.00
-5.4: 0.28 0.16 0.02 0.01
-5.2: 0.31 0.17 0.02 0.00
-5.0: 0.33 0.18 0.02 0.00
-4.8: 0.50 0.28 0.02 0.01
-4.6: 0.72 0.41 0.02 0.01
-4.4: 0.65 0.38 0.02 0.01
-4.2: 0.66 0.40 0.02 0.01
-4.0: 0.72 0.45 0.01 0.01
-3.8: 0.73 0.47 0.01 0.01
-3.6: 0.73 0.48 0.01 0.01
-3.4: 0.63 0.42 0.01 0.01
-3.2: 0.78 0.53 0.01 0.01
-3.0: 0.88 0.61 0.01 0.01
-2.8: 0.78 0.55 0.01 0.00
-2.6: 0.93 0.66 0.01 0.00
-2.4: 1.05 0.76 0.01 0.00
-2.2: 0.90 0.66 0.01 0.00
-2.0: 0.80 0.58 0.01 0.01
-1.8: 0.38 0.28 0.00 0.00
-1.6: 0.28 0.21 0.00 0.00
-1.4: 0.42 0.30 0.00 0.00
-1.2: 0.12 0.06 0.00 0.01
-1.0: 0.11 0.04 0.00 0.01
-0.8: 0.02 0.01 0.00 0.00
-0.6: 0.11 0.04 0.00 0.01
-0.4: 0.04 0.01 0.00 0.00
-0.2: 0.15 0.05 0.00 0.02
0.0: 0.18 0.07 0.00 0.02
0.2: 0.01 0.01 0.00 0.00
3.2: 0.01 0.00 0.00 0.00
3.4: 0.02 0.00 0.00 0.00
3.6: 0.05 0.01 0.00 0.01
3.8: 0.08 0.01 0.00 0.01
4.0: 0.09 0.01 0.00 0.02
4.2: 0.11 0.01 0.00 0.03
4.4: 0.06 0.01 0.00 0.01
4.6: 0.17 0.02 0.00 0.03
4.8: 0.18 0.03 0.00 0.03
5.0: 0.16 0.03 0.00 0.03
5.2: 0.16 0.03 0.00 0.04
5.4: 0.24 0.04 0.00 0.06
5.6: 0.20 0.03 0.00 0.05
5.8: 0.17 0.03 0.00 0.03
6.0: 0.08 0.01 0.00 0.01
6.2: 0.19 0.03 0.00 0.03
6.4: 0.23 0.04 0.00 0.04
6.6: 0.17 0.02 0.00 0.03
6.8: 0.17 0.02 0.00 0.03
7.0: 0.20 0.03 0.00 0.03
7.2: 0.25 0.03 0.01 0.03
7.4: 0.25 0.03 0.01 0.02
7.6: 0.29 0.04 0.01 0.01
7.8: 0.34 0.05 0.01 0.02
8.0: 0.31 0.05 0.02 0.01
8.2: 0.41 0.06 0.02 0.01
8.4: 0.41 0.06 0.03 0.01
8.6: 0.50 0.07 0.03 0.01
8.8: 0.54 0.07 0.04 0.01
9.0: 0.53 0.08 0.04 0.01
9.2: 0.52 0.08 0.04 0.01
9.4: 0.51 0.08 0.04 0.01
9.6: 0.44 0.07 0.03 0.01
9.8: 0.45 0.07 0.03 0.01
10.0: 0.50 0.08 0.03 0.01
10.2: 0.45 0.07 0.03 0.01
10.4: 0.41 0.07 0.03 0.01
10.6: 0.38 0.06 0.03 0.01
10.8: 0.32 0.05 0.02 0.01

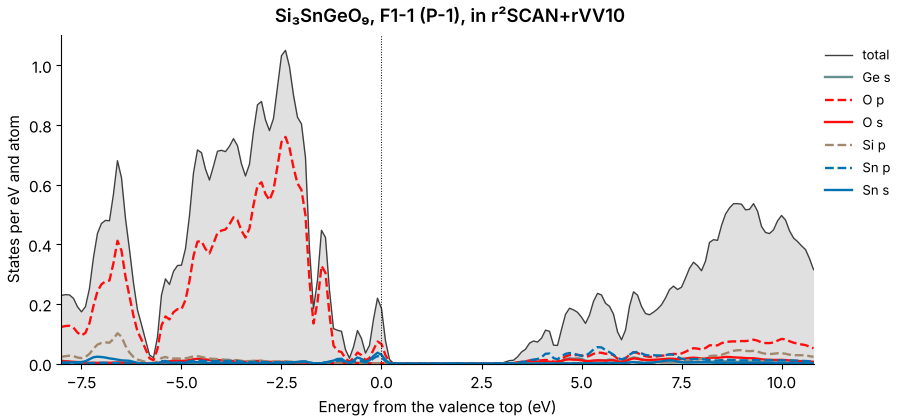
Density of states of F1-1, smeared by 0.1 eV. The gap on the k-mesh is 3.19 eV. The valence top has most weight on O p, and the conduction bottom on O s. No bands along a path were calculated for this cell of 56 atoms.

F1-127, an ordering of polymorph F1, has 56 atoms in the cell that was calculated.
Its relaxation, from the learned potential's structure, with the volume in Å³/atom, the pressure in GPa, the largest force in eV/Å and the energy in meV/atom above the last step's:
14.453 +3.49 6.136 +70.85
14.166 +3.86 6.139 +70.29
14.202 +1.19 2.849 +19.00
14.424 +1.28 2.180 +11.68
14.187 +0.78 0.595 +2.08
14.173 +0.41 0.280 +1.09
14.190 -0.27 0.449 +1.38
14.301 -0.41 0.310 +0.71
14.099 +0.08 0.293 +0.70
14.077 +0.15 0.445 +0.89
14.224 +0.03 0.285 +0.84
14.234 -0.01 0.236 +0.75
14.139 -0.05 0.181 +0.26
14.157 -0.03 0.182 +0.17
14.112 +0.12 0.133 +0.14
14.132 -0.02 0.115 +0.05
14.126 +0.05 0.108 +0.03
14.134 -0.27 0.059 -0.01
14.037 +0.18 0.151 +0.17
14.076 +0.09 0.058 +0.01
14.078 -0.02 0.029 0.00
Relaxed:
P1; a 4.969, b 8.223, c 19.441, α 95.5, β 93.2, γ 92.9
Si 0.313 0.865 0.349
Si 0.743 0.340 0.391
Si 0.197 0.292 0.602
Si 0.806 0.711 0.395
Si 0.745 0.829 0.546
Si 0.307 0.365 0.852
Si 0.699 0.629 0.150
Si 0.255 0.163 0.109
Si 0.742 0.840 0.892
Si 0.203 0.787 0.106
Si 0.797 0.210 0.898
Si 0.744 0.322 0.052
Sn 0.691 0.576 0.747
Sn 0.302 0.429 0.256
Sn 0.691 0.081 0.244
Sn 0.292 0.923 0.758
Ge 0.691 0.134 0.649
Ge 0.256 0.666 0.605
Ge 0.258 0.175 0.449
Ge 0.258 0.677 0.951
O 0.000 0.804 0.601
O 0.528 0.321 0.451
O 0.370 0.986 0.420
O 0.511 0.308 0.632
O 0.144 0.172 0.531
O 0.849 0.819 0.469
O 0.984 0.213 0.393
O 0.503 0.687 0.546
O 0.630 0.004 0.572
O 0.497 0.709 0.362
O 0.001 0.793 0.342
O 0.028 0.209 0.660
O 0.100 0.471 0.588
O 0.878 0.524 0.404
O 0.592 0.297 0.315
O 0.395 0.706 0.690
O 0.615 0.045 0.722
O 0.383 0.951 0.282
O 0.002 0.277 0.100
O 0.529 0.822 0.953
O 0.367 0.486 0.923
O 0.514 0.783 0.135
O 0.144 0.676 0.033
O 0.834 0.313 0.973
O 0.985 0.714 0.895
O 0.486 0.194 0.055
O 0.662 0.503 0.079
O 0.489 0.208 0.865
O 0.993 0.297 0.846
O 0.008 0.707 0.159
O 0.140 0.974 0.096
O 0.876 0.024 0.904
O 0.588 0.794 0.817
O 0.385 0.206 0.187
O 0.623 0.542 0.216
O 0.379 0.449 0.785
Si has 4 O at 1.58–1.64 Å; Sn has 3 O at 2.04–2.25 Å; Ge has 4 O at 1.70–1.78 Å.
By those neighbours, the Si polyhedra share corners with one another and form isolated groups, chains and sheets; the Sn polyhedra share edges with one another and form isolated groups; no two Ge share an anion. All the bonds between cations and anions together form a three-dimensional network.

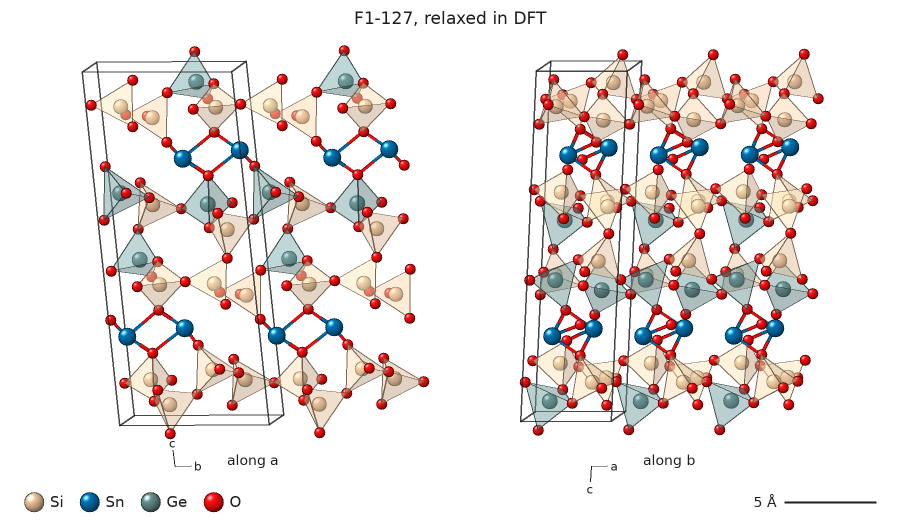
F1-127, relaxed in DFT, seen along a (left) and along b (right), with its conventional cell outlined. Polyhedra are drawn round Si and Ge.

Volume 14.08 Å³/atom. Energy +2.7 meV/atom above DFT's lowest, where the learned potential had +1.9 above its own lowest of these.
On the final k-mesh, 5×3×2, the largest force is 0.029 eV/Å.
The gap is 3.48 eV, and the smallest direct one 3.70 eV.
The valence top lies at k = (0.400, 0.333, 0.500) in the calculated cell's axes, and is, by the weights at the k-mesh's own edge, 58% O p, 24% Sn s and 16% Sn p. Its inverse masses along x, y and z are 0.38, 0.12 and 0.01 per electron mass.
The conduction bottom lies at k = (0.000, 0.000, 0.000) in the calculated cell's axes, and is, by the weights at the k-mesh's own edge, 35% Sn p, 26% O s, 19% O p, 12% Ge s and 5% Si s. Its inverse masses along x, y and z are 1.56, 1.30 and 1.07 per electron mass.
The relaxation and the bands in r²SCAN+rVV10 took 19552 s on 16 CPU cores (Intel(R) Xeon(R) Processor).
In our DFT code, on that code's own k-mesh, r²SCAN without rVV10 gives a gap of 3.56 eV and the hybrid with 35.3% exact exchange 6.00 eV. That share is 1/ε∞, with ε∞ = 2.83 from r²SCAN's linear response for F1-1, since this one's own ε∞ wasn't calculated. Adding the shift gives 5.92 eV.
The density of states per eV and atom, smeared by 0.1 eV, against the energy in eV from the valence top. An orbital's share counts only what lies in the atoms' spheres. Energies with no states are left out. Columns: total, O p, Si p, Sn p.
-8.0: 0.21 0.11 0.02 0.00
-7.8: 0.23 0.13 0.02 0.00
-7.6: 0.24 0.13 0.02 0.00
-7.4: 0.19 0.10 0.02 0.00
-7.2: 0.33 0.18 0.04 0.00
-7.0: 0.45 0.26 0.06 0.00
-6.8: 0.49 0.29 0.07 0.00
-6.6: 0.61 0.36 0.08 0.00
-6.4: 0.60 0.36 0.08 0.00
-6.2: 0.29 0.18 0.03 0.00
-6.0: 0.11 0.07 0.01 0.00
-5.8: 0.01 0.01 0.00 0.00
-5.6: 0.07 0.04 0.01 0.00
-5.4: 0.29 0.16 0.02 0.01
-5.2: 0.33 0.19 0.02 0.00
-5.0: 0.31 0.17 0.02 0.00
-4.8: 0.50 0.28 0.02 0.01
-4.6: 0.73 0.42 0.03 0.01
-4.4: 0.69 0.41 0.02 0.01
-4.2: 0.64 0.39 0.02 0.01
-4.0: 0.72 0.45 0.02 0.01
-3.8: 0.72 0.46 0.01 0.01
-3.6: 0.76 0.50 0.01 0.01
-3.4: 0.61 0.41 0.01 0.00
-3.2: 0.80 0.55 0.01 0.01
-3.0: 0.87 0.61 0.01 0.01
-2.8: 0.82 0.58 0.01 0.00
-2.6: 0.88 0.62 0.01 0.01
-2.4: 0.95 0.69 0.01 0.00
-2.2: 0.95 0.70 0.01 0.00
-2.0: 0.85 0.62 0.00 0.01
-1.8: 0.35 0.25 0.00 0.00
-1.6: 0.28 0.20 0.00 0.00
-1.4: 0.44 0.31 0.00 0.00
-1.2: 0.10 0.05 0.00 0.01
-1.0: 0.10 0.04 0.00 0.01
-0.8: 0.01 0.01 0.00 0.00
-0.6: 0.10 0.03 0.00 0.01
-0.4: 0.06 0.02 0.00 0.01
-0.2: 0.16 0.05 0.00 0.02
0.0: 0.16 0.06 0.00 0.02
0.2: 0.01 0.00 0.00 0.00
3.4: 0.01 0.00 0.00 0.00
3.6: 0.01 0.00 0.00 0.00
3.8: 0.05 0.01 0.00 0.01
4.0: 0.10 0.01 0.00 0.03
4.2: 0.15 0.01 0.00 0.05
4.4: 0.11 0.01 0.00 0.03
4.6: 0.10 0.01 0.00 0.02
4.8: 0.15 0.02 0.00 0.03
5.0: 0.14 0.02 0.00 0.02
5.2: 0.22 0.04 0.00 0.04
5.4: 0.27 0.05 0.00 0.05
5.6: 0.30 0.06 0.01 0.06
5.8: 0.16 0.03 0.00 0.03
6.0: 0.13 0.02 0.00 0.02
6.2: 0.10 0.01 0.00 0.02
6.4: 0.15 0.02 0.00 0.03
6.6: 0.13 0.02 0.00 0.02
6.8: 0.18 0.02 0.00 0.03
7.0: 0.18 0.02 0.00 0.03
7.2: 0.27 0.03 0.01 0.03
7.4: 0.30 0.04 0.01 0.03
7.6: 0.28 0.04 0.01 0.02
7.8: 0.31 0.04 0.01 0.01
8.0: 0.42 0.06 0.02 0.01
8.2: 0.43 0.06 0.02 0.01
8.4: 0.43 0.06 0.03 0.01
8.6: 0.52 0.08 0.03 0.01
8.8: 0.53 0.08 0.04 0.01
9.0: 0.50 0.07 0.04 0.01
9.2: 0.51 0.07 0.04 0.01
9.4: 0.43 0.07 0.03 0.01
9.6: 0.44 0.07 0.03 0.01
9.8: 0.42 0.07 0.03 0.01
10.0: 0.44 0.07 0.03 0.01
10.2: 0.43 0.07 0.03 0.01
10.4: 0.47 0.08 0.03 0.01
10.6: 0.41 0.07 0.03 0.01
10.8: 0.36 0.06 0.03 0.01

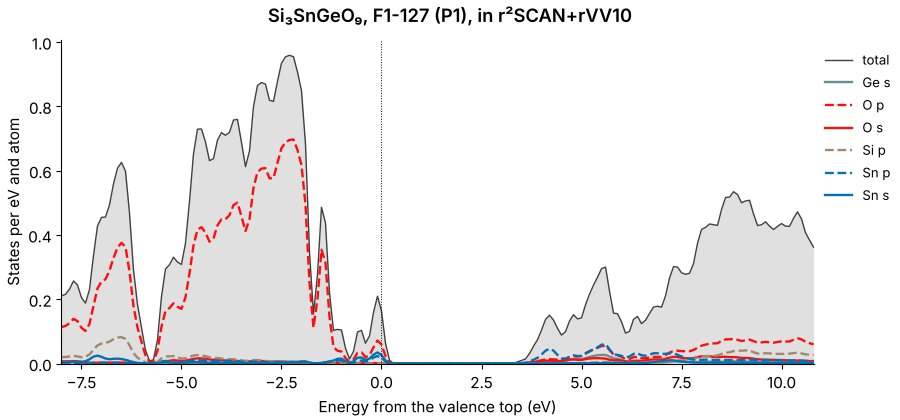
Density of states of F1-127, smeared by 0.1 eV. The gap on the k-mesh is 3.48 eV. The valence top has most weight on O p, and the conduction bottom on Sn p. No bands along a path were calculated for this cell of 56 atoms.

F1-208, an ordering of polymorph F1, has 56 atoms in the cell that was calculated.
Its relaxation, from the learned potential's structure, with the volume in Å³/atom, the pressure in GPa, the largest force in eV/Å and the energy in meV/atom above the last step's:
14.453 +3.23 6.150 +68.11
14.166 +3.82 6.157 +68.18
14.355 +0.95 1.970 +9.52
14.490 +0.66 0.943 +4.26
14.330 +0.10 0.298 +1.10
14.335 -0.25 0.380 +1.29
14.219 -0.29 0.397 +1.74
14.327 -0.46 0.454 +1.49
14.275 -0.07 0.257 +0.64
14.218 -0.32 0.352 +0.81
14.265 -0.13 0.168 +0.24
14.221 -0.16 0.190 +0.32
14.208 -0.40 0.119 +0.12
14.097 +0.05 0.178 +0.22
14.170 -0.01 0.085 +0.04
14.170 +0.02 0.085 +0.04
13.888 +0.44 0.110 +0.58
14.174 -0.14 0.038 +0.02
14.119 +0.07 0.053 +0.02
14.140 +0.06 0.023 0.00
Relaxed:
P1; a 4.974, b 8.234, c 19.481, α 95.4, β 93.1, γ 92.8
Si 0.313 0.872 0.352
Si 0.682 0.133 0.651
Si 0.255 0.656 0.608
Si 0.189 0.286 0.604
Si 0.808 0.718 0.397
Si 0.247 0.171 0.453
Si 0.309 0.363 0.851
Si 0.252 0.168 0.108
Si 0.748 0.836 0.888
Si 0.213 0.798 0.103
Si 0.800 0.206 0.895
Si 0.744 0.323 0.049
Sn 0.694 0.568 0.744
Sn 0.295 0.427 0.256
Sn 0.687 0.080 0.243
Sn 0.302 0.917 0.754
Ge 0.734 0.339 0.396
Ge 0.741 0.824 0.551
Ge 0.707 0.635 0.149
Ge 0.263 0.675 0.948
O 0.015 0.783 0.606
O 0.492 0.311 0.456
O 0.354 0.997 0.423
O 0.496 0.287 0.637
O 0.147 0.176 0.530
O 0.857 0.833 0.469
O 0.995 0.205 0.400
O 0.472 0.677 0.549
O 0.625 0.011 0.579
O 0.498 0.717 0.367
O 0.003 0.796 0.344
O 0.993 0.206 0.656
O 0.120 0.472 0.594
O 0.884 0.535 0.411
O 0.587 0.296 0.312
O 0.403 0.697 0.684
O 0.615 0.046 0.717
O 0.387 0.955 0.286
O 0.002 0.286 0.099
O 0.533 0.819 0.948
O 0.368 0.483 0.923
O 0.528 0.809 0.131
O 0.153 0.684 0.031
O 0.837 0.305 0.971
O 0.989 0.710 0.892
O 0.487 0.196 0.055
O 0.656 0.505 0.071
O 0.491 0.206 0.863
O 0.995 0.296 0.845
O 0.043 0.712 0.160
O 0.130 0.982 0.093
O 0.880 0.020 0.899
O 0.600 0.790 0.812
O 0.379 0.207 0.186
O 0.624 0.544 0.220
O 0.378 0.451 0.784
Si has 4 O at 1.58–1.64 Å; Sn has 3 O at 2.03–2.25 Å; Ge has 4 O at 1.70–1.77 Å.
By those neighbours, the Si polyhedra share corners with one another and form chains; the Sn polyhedra share edges with one another and form isolated groups; no two Ge share an anion. All the bonds between cations and anions together form a three-dimensional network.

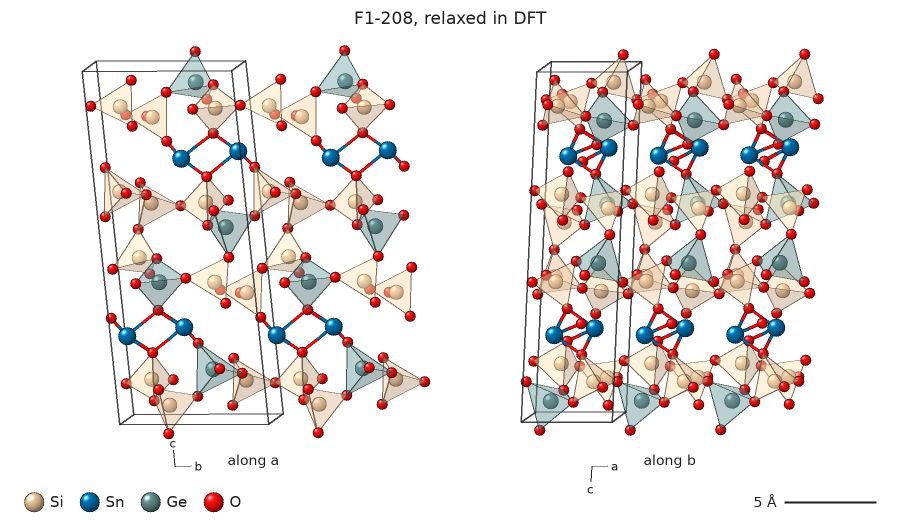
F1-208, relaxed in DFT, seen along a (left) and along b (right), with its conventional cell outlined. Polyhedra are drawn round Si and Ge.

Volume 14.14 Å³/atom. Energy +3.1 meV/atom above DFT's lowest, where the learned potential had +2.3 above its own lowest of these.
On the final k-mesh, 5×3×2, the largest force is 0.022 eV/Å.
The gap is 3.50 eV, and the smallest direct one 3.72 eV.
The valence top lies at k = (0.400, 0.333, 0.500) in the calculated cell's axes, and is, by the weights at the k-mesh's own edge, 58% O p, 23% Sn s and 16% Sn p. Its inverse masses along x, y and z are 0.43, 0.12 and 0.00 per electron mass.
The conduction bottom lies at k = (0.000, 0.000, 0.000) in the calculated cell's axes, and is, by the weights at the k-mesh's own edge, 39% Sn p, 25% O s, 18% O p, 11% Ge s and 4% Si s. Its inverse masses along x, y and z are 1.56, 1.23 and 1.33 per electron mass.
The relaxation and the bands in r²SCAN+rVV10 took 10227 s on 16 CPU cores (Intel(R) Xeon(R) Processor @ 2.80GHz), not counting earlier runs of it.
In our DFT code, on that code's own k-mesh, r²SCAN without rVV10 gives a gap of 3.57 eV and the hybrid with 35.3% exact exchange 5.99 eV. That share is 1/ε∞, with ε∞ = 2.83 from r²SCAN's linear response for F1-1, since this one's own ε∞ wasn't calculated. Adding the shift gives 5.92 eV.
The density of states per eV and atom, smeared by 0.1 eV, against the energy in eV from the valence top. An orbital's share counts only what lies in the atoms' spheres. Energies with no states are left out. Columns: total, O p, Si p, Sn p.
-8.0: 0.21 0.12 0.02 0.00
-7.8: 0.24 0.13 0.02 0.00
-7.6: 0.23 0.13 0.02 0.00
-7.4: 0.18 0.10 0.02 0.00
-7.2: 0.33 0.17 0.04 0.00
-7.0: 0.44 0.25 0.06 0.00
-6.8: 0.50 0.29 0.07 0.00
-6.6: 0.59 0.35 0.08 0.00
-6.4: 0.59 0.36 0.08 0.00
-6.2: 0.38 0.23 0.04 0.00
-6.0: 0.07 0.05 0.01 0.00
-5.6: 0.07 0.04 0.01 0.00
-5.4: 0.29 0.16 0.02 0.01
-5.2: 0.33 0.19 0.02 0.00
-5.0: 0.30 0.17 0.02 0.00
-4.8: 0.49 0.27 0.02 0.01
-4.6: 0.72 0.41 0.03 0.01
-4.4: 0.70 0.41 0.02 0.01
-4.2: 0.64 0.39 0.02 0.01
-4.0: 0.70 0.43 0.02 0.01
-3.8: 0.72 0.46 0.01 0.01
-3.6: 0.77 0.51 0.01 0.01
-3.4: 0.64 0.43 0.01 0.00
-3.2: 0.76 0.52 0.01 0.01
-3.0: 0.86 0.60 0.01 0.01
-2.8: 0.85 0.60 0.01 0.00
-2.6: 0.88 0.63 0.01 0.01
-2.4: 0.93 0.67 0.01 0.00
-2.2: 0.97 0.70 0.01 0.00
-2.0: 0.85 0.62 0.00 0.01
-1.8: 0.37 0.27 0.00 0.00
-1.6: 0.27 0.20 0.00 0.00
-1.4: 0.45 0.32 0.00 0.00
-1.2: 0.10 0.05 0.00 0.01
-1.0: 0.10 0.04 0.00 0.01
-0.8: 0.02 0.01 0.00 0.00
-0.6: 0.10 0.03 0.00 0.01
-0.4: 0.06 0.02 0.00 0.01
-0.2: 0.16 0.05 0.00 0.02
0.0: 0.16 0.06 0.00 0.02
0.2: 0.01 0.00 0.00 0.00
3.6: 0.02 0.00 0.00 0.00
3.8: 0.06 0.01 0.00 0.01
4.0: 0.12 0.01 0.00 0.03
4.2: 0.12 0.01 0.00 0.04
4.4: 0.10 0.01 0.00 0.03
4.6: 0.10 0.01 0.00 0.02
4.8: 0.17 0.02 0.00 0.03
5.0: 0.18 0.03 0.00 0.03
5.2: 0.20 0.04 0.00 0.03
5.4: 0.26 0.05 0.00 0.05
5.6: 0.26 0.05 0.00 0.05
5.8: 0.20 0.04 0.00 0.04
6.0: 0.12 0.02 0.00 0.02
6.2: 0.08 0.01 0.00 0.02
6.4: 0.16 0.02 0.00 0.04
6.6: 0.13 0.02 0.00 0.03
6.8: 0.19 0.02 0.01 0.04
7.0: 0.17 0.02 0.00 0.03
7.2: 0.26 0.03 0.01 0.03
7.4: 0.28 0.04 0.01 0.03
7.6: 0.32 0.04 0.01 0.02
7.8: 0.32 0.04 0.01 0.01
8.0: 0.40 0.05 0.02 0.01
8.2: 0.43 0.06 0.02 0.01
8.4: 0.46 0.07 0.03 0.01
8.6: 0.53 0.08 0.04 0.01
8.8: 0.48 0.07 0.03 0.01
9.0: 0.50 0.07 0.04 0.01
9.2: 0.50 0.07 0.04 0.01
9.4: 0.43 0.06 0.03 0.01
9.6: 0.44 0.07 0.03 0.01
9.8: 0.45 0.07 0.03 0.01
10.0: 0.40 0.06 0.03 0.01
10.2: 0.45 0.07 0.03 0.01
10.4: 0.48 0.08 0.03 0.01
10.6: 0.39 0.06 0.03 0.01
10.8: 0.36 0.06 0.03 0.01

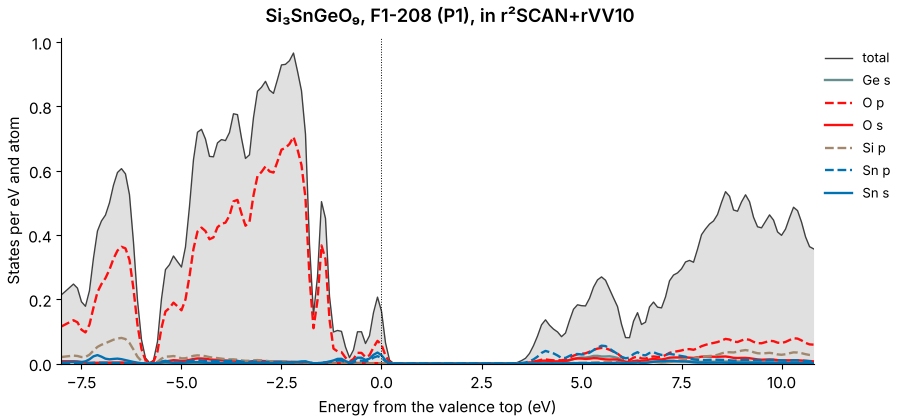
Density of states of F1-208, smeared by 0.1 eV. The gap on the k-mesh is 3.50 eV. The valence top has most weight on O p, and the conduction bottom on Sn p. No bands along a path were calculated for this cell of 56 atoms.

F1-28, an ordering of polymorph F1, has 56 atoms in the cell that was calculated.
Its relaxation, from the learned potential's structure, with the volume in Å³/atom, the pressure in GPa, the largest force in eV/Å and the energy in meV/atom above the last step's:
14.453 +3.73 6.111 +81.82
14.166 +4.21 6.166 +81.95
14.356 +2.59 4.780 +52.35
14.166 +2.70 3.821 +34.07
14.178 +1.60 2.776 +18.81
14.263 +0.45 1.505 +7.60
14.250 +0.11 1.124 +5.46
14.229 +0.16 0.613 +4.17
14.174 +0.40 0.508 +2.50
14.274 +0.09 0.707 +3.07
14.127 +0.01 0.514 +1.83
14.278 -0.04 0.524 +1.05
14.236 -0.07 0.445 +1.26
14.144 +0.24 0.328 +1.10
14.169 -0.05 0.289 +0.60
14.171 +0.04 0.378 +0.86
14.204 -0.04 0.191 +0.21
14.164 +0.06 0.232 +0.26
14.178 0.00 0.207 +0.12
14.180 -0.32 0.170 +0.09
14.083 +0.12 0.148 +0.13
14.117 +0.09 0.091 +0.05
14.134 +0.06 0.037 0.00
Relaxed:
P1; a 4.975, b 8.229, c 19.475, α 95.2, β 93.2, γ 92.9
Si 0.296 0.870 0.354
Si 0.258 0.666 0.610
Si 0.747 0.335 0.391
Si 0.232 0.295 0.604
Si 0.789 0.710 0.398
Si 0.259 0.177 0.450
Si 0.747 0.821 0.551
Si 0.318 0.365 0.849
Si 0.662 0.634 0.148
Si 0.742 0.840 0.893
Si 0.169 0.785 0.103
Si 0.813 0.210 0.894
Sn 0.695 0.585 0.745
Sn 0.304 0.413 0.257
Sn 0.693 0.063 0.246
Sn 0.304 0.931 0.757
Ge 0.722 0.133 0.651
Ge 0.252 0.159 0.106
Ge 0.256 0.673 0.949
Ge 0.740 0.332 0.047
O 0.006 0.781 0.601
O 0.515 0.305 0.444
O 0.338 0.995 0.424
O 0.546 0.307 0.633
O 0.181 0.190 0.529
O 0.835 0.810 0.473
O 0.999 0.220 0.402
O 0.490 0.692 0.556
O 0.659 0.002 0.575
O 0.480 0.715 0.368
O 0.984 0.796 0.346
O 0.063 0.201 0.659
O 0.140 0.478 0.597
O 0.861 0.523 0.404
O 0.621 0.290 0.313
O 0.389 0.711 0.688
O 0.642 0.044 0.724
O 0.370 0.956 0.287
O 0.005 0.304 0.108
O 0.530 0.816 0.952
O 0.368 0.484 0.921
O 0.477 0.790 0.136
O 0.129 0.669 0.030
O 0.869 0.326 0.966
O 0.985 0.715 0.893
O 0.481 0.177 0.041
O 0.610 0.516 0.075
O 0.503 0.210 0.863
O 0.008 0.288 0.840
O 0.973 0.706 0.156
O 0.086 0.967 0.089
O 0.876 0.024 0.905
O 0.587 0.798 0.817
O 0.410 0.198 0.188
O 0.594 0.545 0.214
O 0.390 0.452 0.782
Si has 4 O at 1.58–1.65 Å; Sn has 3 O at 2.03–2.24 Å; Ge has 4 O at 1.71–1.77 Å.
By those neighbours, the Si polyhedra share corners with one another and form chains and sheets; the Sn polyhedra share edges with one another and form isolated groups; the Ge polyhedra share corners with one another and form isolated groups and chains. All the bonds between cations and anions together form a three-dimensional network.

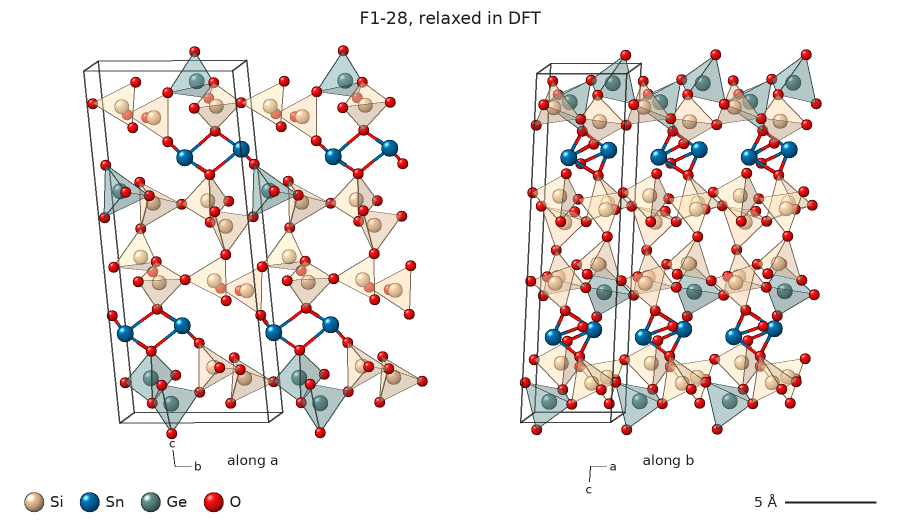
F1-28, relaxed in DFT, seen along a (left) and along b (right), with its conventional cell outlined. Polyhedra are drawn round Si and Ge.

Volume 14.13 Å³/atom. Energy +1.6 meV/atom above DFT's lowest, where the learned potential had +1.1 above its own lowest of these.
On the final k-mesh, 5×3×2, the largest force is 0.037 eV/Å.
The gap is 3.33 eV, and the smallest direct one 3.57 eV.
The valence top lies at k = (0.400, 0.333, 0.500) in the calculated cell's axes, and is, by the weights at the k-mesh's own edge, 58% O p, 23% Sn s and 15% Sn p. Its inverse masses along x, y and z are 0.48, 0.12 and -0.01 per electron mass.
The conduction bottom lies at k = (0.000, 0.000, 0.000) in the calculated cell's axes, and is, by the weights at the k-mesh's own edge, 25% Sn p, 25% O s, 23% O p and 21% Ge s. Its inverse masses along x, y and z are 1.55, 1.19 and 0.54 per electron mass.
The relaxation and the bands in r²SCAN+rVV10 took 15059 s on 16 CPU cores (AMD EPYC).
In our DFT code, on that code's own k-mesh, r²SCAN without rVV10 gives a gap of 3.41 eV and the hybrid with 35.3% exact exchange 5.89 eV. That share is 1/ε∞, with ε∞ = 2.83 from r²SCAN's linear response for F1-1, since this one's own ε∞ wasn't calculated. Adding the shift gives 5.80 eV.
The bands nearest the valence top, in eV from it:
Γ: -1.54 -1.51 -1.46 -1.41 -1.34 -1.24 -0.28 -0.24 3.33 3.85 4.24 4.53 4.63 5.10 5.57 5.58
X: -1.54 -1.51 -1.47 -1.41 -1.30 -1.27 -0.28 -0.24 3.35 3.76 4.33 4.57 4.62 5.00 5.54 5.62
Y: -1.58 -1.55 -1.47 -1.44 -1.30 -1.28 -0.32 -0.25 3.66 3.98 4.53 4.73 4.80 4.92 5.07 5.33
Z: -1.61 -1.53 -1.47 -1.42 -0.50 -0.38 -0.04 -0.03 4.17 4.31 5.01 5.15 5.22 5.34 5.46 5.57
R_2: -1.54 -1.51 -1.46 -1.42 -0.54 -0.43 -0.02 -0.01 4.11 4.17 4.95 5.15 5.29 5.39 5.45 5.54
T_2: -1.54 -1.51 -1.46 -1.42 -0.54 -0.43 -0.02 -0.01 4.11 4.17 4.95 5.15 5.30 5.38 5.45 5.53
U_2: -1.59 -1.55 -1.47 -1.42 -0.50 -0.38 -0.04 -0.04 4.17 4.31 5.01 5.15 5.21 5.33 5.47 5.56
V_2: -1.58 -1.55 -1.46 -1.45 -1.31 -1.26 -0.32 -0.25 3.66 3.98 4.54 4.73 4.82 4.89 5.07 5.36
0.2 of the way from Γ to X: -1.54 -1.51 -1.46 -1.41 -1.34 -1.24 -0.28 -0.24 3.33 3.84 4.25 4.53 4.63 5.09 5.56 5.59
0.4 of the way from Γ to X: -1.54 -1.51 -1.46 -1.41 -1.33 -1.25 -0.28 -0.24 3.34 3.81 4.28 4.54 4.62 5.07 5.55 5.60
0.6 of the way from Γ to X: -1.54 -1.51 -1.47 -1.41 -1.32 -1.26 -0.28 -0.24 3.34 3.79 4.31 4.55 4.62 5.04 5.55 5.62
0.8 of the way from Γ to X: -1.54 -1.51 -1.47 -1.41 -1.31 -1.27 -0.28 -0.24 3.35 3.76 4.33 4.57 4.62 5.01 5.54 5.62
0.2 of the way from Y to Γ: -1.58 -1.55 -1.47 -1.43 -1.30 -1.27 -0.31 -0.25 3.62 3.97 4.51 4.70 4.75 4.93 5.13 5.36
0.4 of the way from Y to Γ: -1.57 -1.54 -1.47 -1.43 -1.31 -1.26 -0.30 -0.25 3.52 3.94 4.44 4.64 4.69 4.99 5.24 5.42
0.6 of the way from Y to Γ: -1.56 -1.52 -1.46 -1.42 -1.32 -1.25 -0.29 -0.24 3.43 3.89 4.34 4.59 4.64 5.05 5.36 5.50
0.8 of the way from Y to Γ: -1.55 -1.51 -1.46 -1.42 -1.33 -1.24 -0.28 -0.24 3.35 3.86 4.27 4.55 4.63 5.09 5.49 5.58
0.2 of the way from Γ to Z: -1.55 -1.50 -1.47 -1.41 -1.26 -1.18 -0.24 -0.21 3.42 3.91 4.30 4.56 4.68 5.12 5.50 5.53
0.4 of the way from Γ to Z: -1.56 -1.51 -1.46 -1.41 -1.06 -1.01 -0.14 -0.13 3.66 4.08 4.44 4.64 4.84 5.16 5.40 5.45
0.6 of the way from Γ to Z: -1.58 -1.52 -1.46 -1.41 -0.81 -0.75 -0.07 -0.06 3.96 4.25 4.57 4.76 5.05 5.21 5.44 5.48
0.8 of the way from Γ to Z: -1.60 -1.53 -1.47 -1.42 -0.59 -0.50 -0.04 -0.03 4.14 4.31 4.76 4.99 5.24 5.30 5.53 5.55
0.2 of the way from R_2 to Γ: -1.54 -1.50 -1.46 -1.41 -0.62 -0.54 -0.02 -0.01 4.13 4.22 4.76 4.95 5.19 5.30 5.47 5.55
0.4 of the way from R_2 to Γ: -1.54 -1.50 -1.46 -1.41 -0.82 -0.76 -0.07 -0.06 4.07 4.29 4.49 4.64 4.97 5.17 5.43 5.49
0.6 of the way from R_2 to Γ: -1.54 -1.49 -1.47 -1.41 -1.05 -1.01 -0.16 -0.14 3.75 4.15 4.39 4.56 4.79 5.15 5.31 5.42
0.8 of the way from R_2 to Γ: -1.54 -1.50 -1.47 -1.41 -1.25 -1.18 -0.25 -0.21 3.45 3.93 4.29 4.55 4.67 5.13 5.40 5.50
0.2 of the way from Γ to T_2: -1.54 -1.50 -1.47 -1.41 -1.26 -1.18 -0.25 -0.21 3.45 3.93 4.29 4.55 4.67 5.12 5.41 5.51
0.4 of the way from Γ to T_2: -1.54 -1.49 -1.47 -1.41 -1.05 -1.00 -0.16 -0.14 3.75 4.16 4.38 4.56 4.80 5.13 5.33 5.42
0.6 of the way from Γ to T_2: -1.54 -1.50 -1.46 -1.41 -0.82 -0.76 -0.07 -0.06 4.07 4.29 4.48 4.64 4.98 5.16 5.46 5.47
0.8 of the way from Γ to T_2: -1.54 -1.50 -1.46 -1.41 -0.62 -0.54 -0.03 -0.01 4.13 4.22 4.76 4.95 5.18 5.30 5.47 5.55
0.2 of the way from U_2 to Γ: -1.59 -1.55 -1.46 -1.42 -0.59 -0.50 -0.04 -0.03 4.14 4.31 4.76 4.99 5.24 5.30 5.53 5.55
0.4 of the way from U_2 to Γ: -1.58 -1.53 -1.46 -1.41 -0.81 -0.75 -0.07 -0.06 3.96 4.26 4.57 4.75 5.04 5.22 5.44 5.49
0.6 of the way from U_2 to Γ: -1.56 -1.51 -1.46 -1.41 -1.05 -1.01 -0.15 -0.13 3.66 4.08 4.44 4.63 4.84 5.17 5.40 5.46
0.8 of the way from U_2 to Γ: -1.55 -1.50 -1.47 -1.41 -1.26 -1.18 -0.24 -0.21 3.42 3.91 4.30 4.56 4.68 5.13 5.50 5.53
0.2 of the way from Γ to V_2: -1.55 -1.51 -1.46 -1.42 -1.33 -1.24 -0.28 -0.24 3.35 3.85 4.28 4.55 4.63 5.08 5.50 5.57
0.4 of the way from Γ to V_2: -1.55 -1.53 -1.46 -1.43 -1.32 -1.25 -0.29 -0.24 3.43 3.88 4.38 4.59 4.64 5.02 5.39 5.51
0.6 of the way from Γ to V_2: -1.56 -1.54 -1.46 -1.44 -1.31 -1.25 -0.30 -0.25 3.53 3.92 4.50 4.61 4.70 4.95 5.26 5.43
0.8 of the way from Γ to V_2: -1.57 -1.55 -1.46 -1.44 -1.31 -1.26 -0.31 -0.25 3.62 3.96 4.55 4.68 4.76 4.92 5.13 5.37
The density of states per eV and atom, smeared by 0.1 eV, against the energy in eV from the valence top. An orbital's share counts only what lies in the atoms' spheres. Energies with no states are left out. Columns: total, O p, Si p, Sn p.
-8.0: 0.22 0.12 0.02 0.00
-7.8: 0.22 0.12 0.02 0.00
-7.6: 0.20 0.11 0.02 0.00
-7.4: 0.20 0.11 0.02 0.00
-7.2: 0.37 0.20 0.05 0.00
-7.0: 0.47 0.27 0.07 0.00
-6.8: 0.51 0.30 0.07 0.00
-6.6: 0.56 0.34 0.08 0.00
-6.4: 0.52 0.31 0.06 0.00
-6.2: 0.33 0.20 0.03 0.00
-6.0: 0.11 0.07 0.01 0.00
-5.6: 0.09 0.05 0.01 0.00
-5.4: 0.30 0.17 0.02 0.01
-5.2: 0.33 0.19 0.02 0.00
-5.0: 0.31 0.17 0.01 0.00
-4.8: 0.52 0.29 0.02 0.01
-4.6: 0.72 0.41 0.02 0.01
-4.4: 0.68 0.41 0.02 0.01
-4.2: 0.67 0.41 0.02 0.01
-4.0: 0.71 0.45 0.01 0.01
-3.8: 0.73 0.47 0.01 0.01
-3.6: 0.72 0.48 0.01 0.01
-3.4: 0.64 0.43 0.01 0.00
-3.2: 0.77 0.53 0.01 0.01
-3.0: 0.87 0.60 0.01 0.01
-2.8: 0.80 0.57 0.01 0.00
-2.6: 0.92 0.66 0.01 0.00
-2.4: 0.98 0.71 0.01 0.00
-2.2: 0.92 0.67 0.01 0.00
-2.0: 0.82 0.60 0.00 0.01
-1.8: 0.33 0.24 0.00 0.00
-1.6: 0.33 0.24 0.00 0.00
-1.4: 0.39 0.28 0.00 0.00
-1.2: 0.09 0.04 0.00 0.01
-1.0: 0.10 0.04 0.00 0.01
-0.8: 0.02 0.01 0.00 0.00
-0.6: 0.10 0.03 0.00 0.01
-0.4: 0.06 0.02 0.00 0.01
-0.2: 0.16 0.05 0.00 0.02
0.0: 0.16 0.06 0.00 0.02
0.2: 0.01 0.00 0.00 0.00
3.4: 0.01 0.00 0.00 0.00
3.6: 0.04 0.01 0.00 0.01
3.8: 0.06 0.01 0.00 0.01
4.0: 0.08 0.01 0.00 0.02
4.2: 0.14 0.01 0.00 0.04
4.4: 0.09 0.01 0.00 0.02
4.6: 0.14 0.02 0.00 0.03
4.8: 0.16 0.03 0.00 0.03
5.0: 0.16 0.03 0.00 0.03
5.2: 0.20 0.04 0.00 0.04
5.4: 0.23 0.04 0.00 0.05
5.6: 0.24 0.04 0.00 0.05
5.8: 0.15 0.03 0.00 0.03
6.0: 0.07 0.01 0.00 0.02
6.2: 0.20 0.03 0.00 0.04
6.4: 0.19 0.03 0.00 0.03
6.6: 0.14 0.02 0.00 0.02
6.8: 0.17 0.02 0.00 0.03
7.0: 0.21 0.03 0.01 0.03
7.2: 0.24 0.03 0.01 0.03
7.4: 0.26 0.03 0.01 0.02
7.6: 0.33 0.05 0.01 0.02
7.8: 0.37 0.05 0.02 0.02
8.0: 0.36 0.05 0.02 0.01
8.2: 0.38 0.06 0.02 0.01
8.4: 0.46 0.07 0.03 0.01
8.6: 0.50 0.07 0.04 0.01
8.8: 0.49 0.07 0.04 0.01
9.0: 0.53 0.07 0.04 0.01
9.2: 0.50 0.07 0.04 0.01
9.4: 0.48 0.07 0.04 0.01
9.6: 0.45 0.07 0.03 0.01
9.8: 0.48 0.08 0.04 0.01
10.0: 0.48 0.08 0.04 0.01
10.2: 0.43 0.07 0.03 0.01
10.4: 0.48 0.08 0.03 0.01
10.6: 0.47 0.08 0.03 0.01
10.8: 0.46 0.08 0.03 0.01
11.0: 0.45 0.07 0.03 0.01
11.2: 0.45 0.07 0.03 0.01
11.4: 0.41 0.07 0.03 0.01
11.6: 0.44 0.07 0.03 0.01
11.8: 0.47 0.07 0.03 0.01
12.0: 0.46 0.07 0.03 0.01
12.2: 0.46 0.07 0.03 0.01
12.4: 0.48 0.07 0.04 0.01
12.6: 0.46 0.07 0.04 0.01
12.8: 0.45 0.07 0.04 0.01
13.0: 0.47 0.06 0.04 0.01
13.2: 0.49 0.07 0.04 0.01
13.4: 0.52 0.07 0.04 0.02
13.6: 0.44 0.06 0.03 0.01
13.8: 0.44 0.06 0.03 0.01
14.0: 0.44 0.05 0.03 0.01

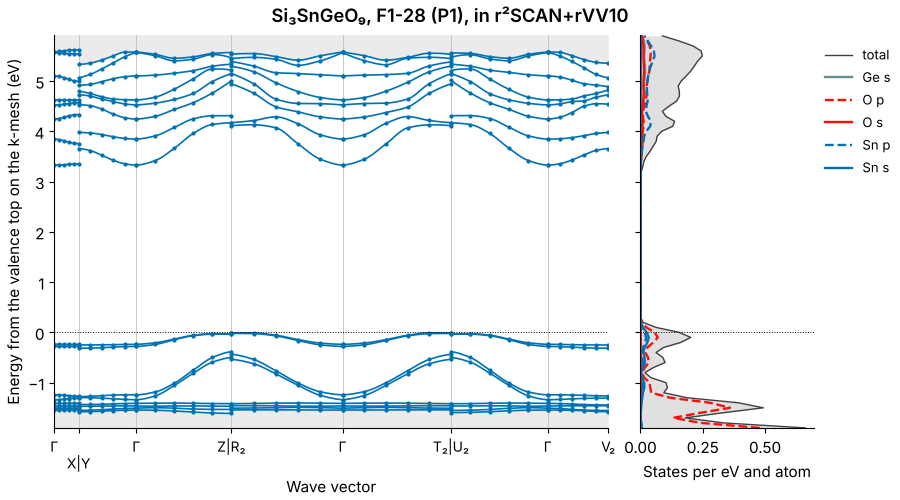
Bands and density of states of F1-28, in its cell of 56 atoms. The gap is 3.33 eV and indirect. The valence top lies at k = (0.40, 0.33, 0.50) in the calculated cell's axes with most weight on O p, and the conduction bottom at Γ with most on Sn p. Dots are calculated levels and lines join them in order of energy; only 16 bands round the valence top were kept, and any others lie in the grey areas.

F1-SQS, a special quasirandom structure of polymorph F1, has 56 atoms in the cell that was calculated.
Its relaxation, from the learned potential's structure, with the volume in Å³/atom, the pressure in GPa, the largest force in eV/Å and the energy in meV/atom above the last step's:
14.472 +1.75 0.455 +2.51
14.184 +1.99 0.455 +1.84
14.111 -0.04 0.240 +0.27
14.319 -0.61 0.166 +0.58
14.234 +0.08 0.081 +0.14
14.190 +0.02 0.060 +0.07
14.169 -0.03 0.029 0.00
Relaxed:
P1; a 4.961, b 8.253, c 19.521, α 95.4, β 92.9, γ 92.9
Si 0.327 0.868 0.352
Si 0.256 0.663 0.608
Si 0.211 0.293 0.606
Si 0.815 0.716 0.398
Si 0.746 0.820 0.552
Si 0.282 0.371 0.848
Si 0.708 0.626 0.150
Si 0.258 0.165 0.107
Si 0.727 0.840 0.892
Si 0.774 0.216 0.896
Si 0.242 0.679 0.947
Si 0.748 0.325 0.050
Sn 0.679 0.573 0.744
Sn 0.292 0.427 0.254
Sn 0.691 0.080 0.243
Sn 0.293 0.919 0.757
Ge 0.704 0.131 0.653
Ge 0.743 0.341 0.392
Ge 0.259 0.174 0.452
Ge 0.214 0.785 0.103
O 0.005 0.780 0.601
O 0.513 0.331 0.458
O 0.394 0.992 0.422
O 0.526 0.303 0.633
O 0.143 0.175 0.534
O 0.845 0.815 0.474
O 0.990 0.197 0.393
O 0.490 0.691 0.555
O 0.650 0.999 0.577
O 0.507 0.711 0.366
O 0.011 0.805 0.348
O 0.041 0.209 0.663
O 0.132 0.476 0.594
O 0.910 0.533 0.405
O 0.578 0.294 0.312
O 0.385 0.704 0.686
O 0.621 0.044 0.725
O 0.394 0.946 0.283
O 0.015 0.286 0.096
O 0.499 0.810 0.948
O 0.331 0.504 0.916
O 0.551 0.791 0.134
O 0.152 0.667 0.024
O 0.822 0.320 0.970
O 0.984 0.729 0.900
O 0.498 0.192 0.055
O 0.660 0.503 0.079
O 0.464 0.218 0.866
O 0.969 0.299 0.844
O 0.026 0.689 0.162
O 0.124 0.981 0.091
O 0.840 0.028 0.903
O 0.588 0.790 0.815
O 0.378 0.204 0.186
O 0.614 0.543 0.215
O 0.359 0.447 0.780
Si has 4 O at 1.58–1.65 Å; Sn has 3 O at 2.03–2.24 Å; Ge has 4 O at 1.70–1.77 Å.
By those neighbours, the Si polyhedra share corners with one another and form chains and sheets; the Sn polyhedra share edges with one another and form isolated groups; the Ge polyhedra share corners with one another and form isolated groups and chains. All the bonds between cations and anions together form a three-dimensional network.

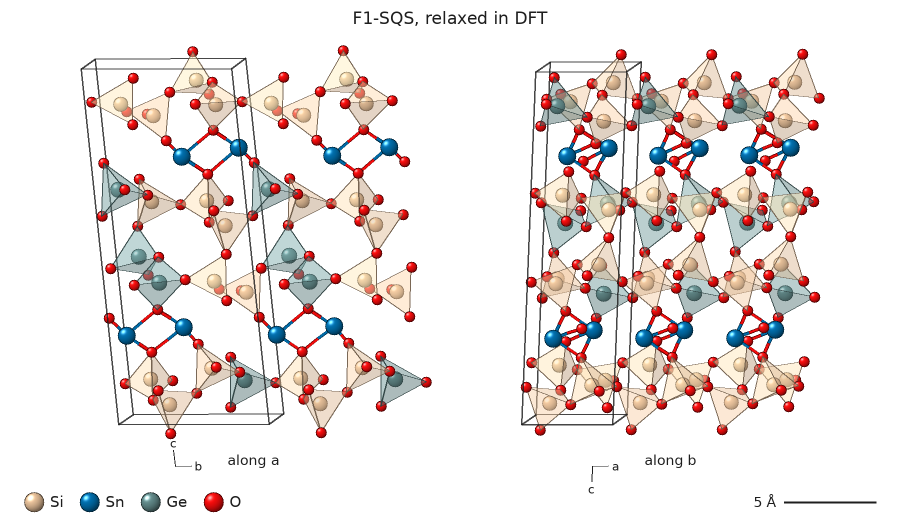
F1-SQS, relaxed in DFT, seen along a (left) and along b (right), with its conventional cell outlined. Polyhedra are drawn round Si and Ge.

Volume 14.17 Å³/atom. Energy +3.2 meV/atom above DFT's lowest, where the learned potential had +2.8 above its own lowest of these.
On the final k-mesh, 5×3×2, the largest force is 0.030 eV/Å.
The gap is 3.35 eV, and the smallest direct one 3.55 eV.
The valence top lies at k = (0.400, 0.333, 0.500) in the calculated cell's axes, and is, by the weights at the k-mesh's own edge, 58% O p, 23% Sn s and 15% Sn p. Its inverse masses along x, y and z are 0.50, 0.14 and 0.01 per electron mass.
The conduction bottom lies at k = (0.000, 0.000, 0.000) in the calculated cell's axes, and is, by the weights at the k-mesh's own edge, 29% Sn p, 24% O s, 22% O p and 19% Ge s. Its inverse masses along x, y and z are 1.56, 1.21 and 0.68 per electron mass.
The relaxation and the bands in r²SCAN+rVV10 took 10410 s on 16 CPU cores (AMD EPYC).
In our DFT code, on that code's own k-mesh, r²SCAN without rVV10 gives a gap of 3.43 eV and the hybrid with 35.3% exact exchange 5.89 eV. That share is 1/ε∞, with ε∞ = 2.83 from r²SCAN's linear response for F1-1. Adding the shift gives 5.81 eV.
The density of states per eV and atom, smeared by 0.1 eV, against the energy in eV from the valence top. An orbital's share counts only what lies in the atoms' spheres. Energies with no states are left out. Columns: total, O p, Si p, Sn p.
-8.0: 0.23 0.12 0.02 0.00
-7.8: 0.27 0.14 0.03 0.00
-7.6: 0.23 0.13 0.03 0.00
-7.4: 0.18 0.10 0.02 0.00
-7.2: 0.38 0.21 0.06 0.00
-7.0: 0.48 0.28 0.07 0.00
-6.8: 0.46 0.27 0.07 0.00
-6.6: 0.49 0.29 0.07 0.00
-6.4: 0.49 0.29 0.06 0.00
-6.2: 0.37 0.22 0.04 0.00
-6.0: 0.18 0.11 0.02 0.00
-5.8: 0.01 0.00 0.00 0.00
-5.6: 0.06 0.03 0.00 0.00
-5.4: 0.32 0.18 0.02 0.01
-5.2: 0.31 0.18 0.02 0.00
-5.0: 0.29 0.16 0.01 0.00
-4.8: 0.53 0.29 0.02 0.01
-4.6: 0.69 0.40 0.02 0.01
-4.4: 0.69 0.41 0.02 0.01
-4.2: 0.64 0.39 0.02 0.01
-4.0: 0.72 0.45 0.01 0.01
-3.8: 0.71 0.46 0.01 0.01
-3.6: 0.75 0.49 0.01 0.01
-3.4: 0.68 0.46 0.01 0.01
-3.2: 0.79 0.54 0.01 0.01
-3.0: 0.88 0.61 0.01 0.01
-2.8: 0.77 0.54 0.01 0.00
-2.6: 0.88 0.62 0.01 0.00
-2.4: 1.00 0.72 0.01 0.00
-2.2: 0.94 0.69 0.01 0.00
-2.0: 0.77 0.56 0.00 0.00
-1.8: 0.42 0.31 0.00 0.00
-1.6: 0.30 0.22 0.00 0.00
-1.4: 0.43 0.31 0.00 0.00
-1.2: 0.10 0.05 0.00 0.01
-1.0: 0.10 0.04 0.00 0.01
-0.8: 0.01 0.00 0.00 0.00
-0.6: 0.10 0.03 0.00 0.01
-0.4: 0.06 0.02 0.00 0.01
-0.2: 0.16 0.05 0.00 0.02
0.0: 0.16 0.06 0.00 0.02
0.2: 0.01 0.00 0.00 0.00
3.4: 0.01 0.00 0.00 0.00
3.6: 0.03 0.00 0.00 0.01
3.8: 0.06 0.01 0.00 0.01
4.0: 0.10 0.01 0.00 0.03
4.2: 0.15 0.01 0.00 0.05
4.4: 0.10 0.01 0.00 0.02
4.6: 0.14 0.02 0.00 0.03
4.8: 0.13 0.02 0.00 0.02
5.0: 0.15 0.02 0.00 0.03
5.2: 0.18 0.03 0.00 0.04
5.4: 0.26 0.04 0.00 0.05
5.6: 0.25 0.04 0.00 0.05
5.8: 0.12 0.02 0.00 0.02
6.0: 0.08 0.01 0.00 0.02
6.2: 0.20 0.03 0.00 0.04
6.4: 0.19 0.03 0.00 0.03
6.6: 0.18 0.03 0.00 0.03
6.8: 0.19 0.03 0.00 0.03
7.0: 0.18 0.02 0.00 0.03
7.2: 0.24 0.03 0.01 0.03
7.4: 0.28 0.04 0.01 0.03
7.6: 0.32 0.05 0.01 0.02
7.8: 0.37 0.05 0.02 0.02
8.0: 0.39 0.05 0.02 0.02
8.2: 0.37 0.05 0.02 0.01
8.4: 0.43 0.06 0.03 0.01
8.6: 0.48 0.07 0.03 0.01
8.8: 0.53 0.07 0.04 0.01
9.0: 0.49 0.07 0.04 0.01
9.2: 0.47 0.07 0.04 0.01
9.4: 0.48 0.07 0.04 0.01
9.6: 0.44 0.07 0.03 0.01
9.8: 0.46 0.07 0.04 0.01
10.0: 0.47 0.07 0.04 0.01
10.2: 0.43 0.07 0.03 0.01
10.4: 0.46 0.07 0.03 0.01
10.6: 0.40 0.06 0.03 0.01

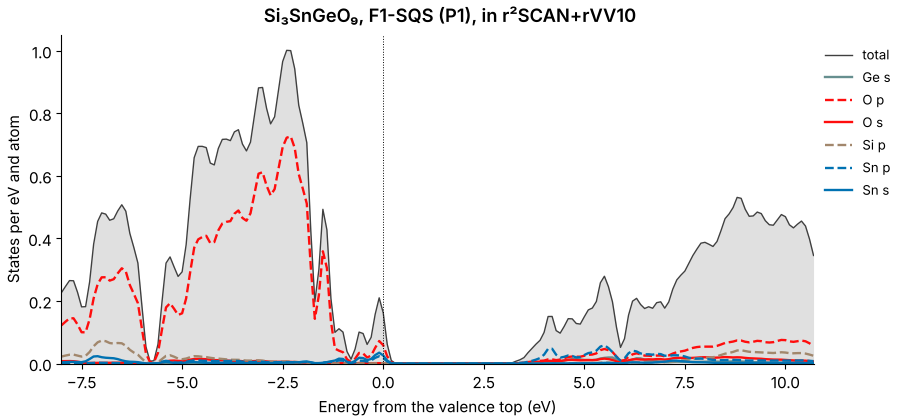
Density of states of F1-SQS, smeared by 0.1 eV. The gap on the k-mesh is 3.35 eV. The valence top has most weight on O p, and the conduction bottom on Sn p. No bands along a path were calculated for this cell of 56 atoms.

F2-1, one ordering of polymorph F2, has 28 atoms in the cell that was calculated.
Its relaxation, from the learned potential's structure, with the volume in Å³/atom, the pressure in GPa, the largest force in eV/Å and the energy in meV/atom above the last step's:
30.312 +1.60 0.362 -10776.09
29.710 +1.82 0.363 -10777.17
29.546 -0.18 0.176 -10779.87
30.020 -0.81 0.141 -10779.61
29.887 +0.04 0.063 -10780.67
29.723 +0.06 0.058 -10780.88
29.720 -0.09 0.023 -10781.03
14.860 -0.16 0.022 +0.02
14.565 +0.27 0.041 +0.45
14.816 +0.12 0.018 -0.01
14.832 +0.05 0.020 0.00
Relaxed:
P-1; a 4.878, b 8.320, c 11.036, α 68.3, β 86.1, γ 88.1
Si 2i 0.821 0.305 0.313
Si 2i 0.204 0.791 0.394
Si 2i 0.283 0.017 0.752
Sn 2i 0.107 0.205 0.990
Ge 2i 0.688 0.461 0.743
O 2i 0.165 0.019 0.892
O 2i 0.760 0.299 0.887
O 2i 0.727 0.209 0.465
O 2i 0.333 0.509 0.751
O 2i 0.602 0.072 0.720
O 2i 0.111 0.147 0.634
O 2i 0.852 0.659 0.707
O 2i 0.750 0.402 0.606
O 2i 0.251 0.818 0.765
Si has 4 O at 1.61–1.63 Å; Sn has 3 O at 2.07–2.25 Å; Ge has 4 O at 1.71–1.77 Å.
By those neighbours, the Si polyhedra share corners with one another and form chains; the Sn polyhedra share edges with one another and form isolated groups; no two Ge share an anion. All the bonds between cations and anions together form a three-dimensional network.

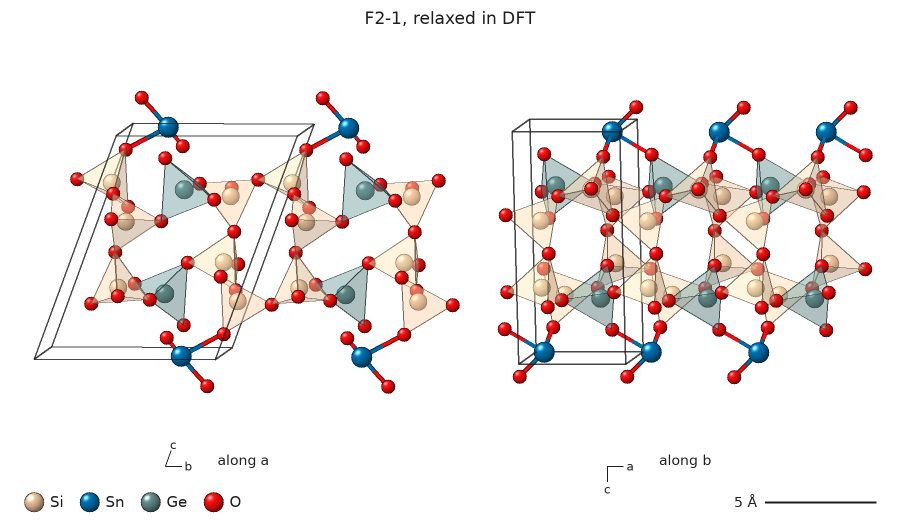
F2-1, relaxed in DFT, seen along a (left) and along b (right), with its conventional cell outlined. Polyhedra are drawn round Si and Ge.

Volume 14.83 Å³/atom. Energy +4.0 meV/atom above DFT's lowest, where the learned potential had +1.3 above its own lowest of these.
On the final k-mesh, 5×3×3, the largest force is 0.018 eV/Å.
The gap is 3.64 eV, and the smallest direct one 4.04 eV.
The valence top lies at Y, and is, by the weights at the k-mesh's own edge, 53% O p, 26% Sn s and 17% Sn p. Its inverse masses along x, y and z are 0.65, 0.26 and 0.02 per electron mass.
The conduction bottom lies at Z, and is, by the weights at the k-mesh's own edge, 42% Sn p, 26% O s, 16% O p, 8% Ge s and 6% Si s. Its inverse masses along x, y and z are 1.60, 1.51 and 1.50 per electron mass.
The relaxation and the bands in r²SCAN+rVV10 took 2447 s on 16 CPU cores (AMD EPYC), not counting earlier runs of it.
In our DFT code, on that code's own k-mesh, r²SCAN without rVV10 gives a gap of 3.70 eV and the hybrid with 35.3% exact exchange 6.07 eV. That share is 1/ε∞, with ε∞ = 2.83 from r²SCAN's linear response for F1-1, since this one's own ε∞ wasn't calculated. Adding the shift gives 6.00 eV.
The bands nearest the valence top, in eV from it:
Γ: -2.07 -2.00 -1.97 -1.83 -1.68 -1.52 -1.21 -0.37 4.01 4.35 4.73 5.38 5.50 6.27 6.89 7.11
X: -2.11 -2.06 -2.03 -1.92 -1.64 -1.58 -1.08 -0.41 4.21 4.59 4.64 5.45 5.61 5.91 6.34 6.93
Y: -2.14 -2.12 -2.02 -1.93 -1.61 -1.53 -0.50 0.04 4.39 4.74 5.35 5.42 5.88 5.95 6.79 6.99
Z: -2.11 -2.04 -1.99 -1.85 -1.59 -1.57 -1.11 -0.35 3.68 4.47 5.13 5.22 5.61 6.23 6.85 6.88
R: -2.14 -2.08 -1.95 -1.92 -1.64 -1.52 -0.46 -0.02 4.30 4.94 5.28 5.77 5.81 5.91 6.40 7.03
T: -2.17 -2.15 -1.98 -1.88 -1.61 -1.55 -0.49 0.04 4.44 4.78 5.29 5.40 5.89 5.92 6.76 6.77
U: -2.10 -2.05 -1.95 -1.88 -1.66 -1.63 -1.07 -0.43 4.30 4.51 4.69 5.39 5.75 5.89 6.39 6.97
V: -2.09 -2.03 -1.98 -1.89 -1.61 -1.54 -0.46 -0.02 4.25 4.92 5.28 5.76 5.80 5.90 6.69 7.01
0.5 of the way from Γ to X: -2.06 -2.04 -1.96 -1.89 -1.66 -1.55 -1.15 -0.39 4.08 4.44 4.96 5.01 5.79 6.02 6.70 6.92
0.5 of the way from Y to Γ: -2.15 -2.04 -1.97 -1.89 -1.60 -1.54 -0.82 -0.17 4.22 4.69 4.82 5.32 5.83 6.19 6.66 7.00
0.5 of the way from Γ to Z: -2.09 -2.01 -1.99 -1.84 -1.64 -1.53 -1.16 -0.36 3.81 4.45 4.90 5.32 5.55 6.26 6.84 7.01
0.5 of the way from R to Γ: -2.11 -2.04 -1.97 -1.92 -1.60 -1.55 -0.79 -0.20 4.42 4.57 4.74 5.39 6.02 6.17 6.70 6.83
0.5 of the way from Γ to T: -2.19 -2.09 -1.97 -1.90 -1.59 -1.55 -0.81 -0.17 4.30 4.57 4.75 5.49 5.81 6.16 6.65 7.00
0.5 of the way from U to Γ: -2.07 -2.04 -1.94 -1.87 -1.67 -1.57 -1.14 -0.40 4.07 4.47 4.86 5.16 5.73 6.04 6.68 6.98
0.5 of the way from Γ to V: -2.07 -2.06 -1.96 -1.91 -1.62 -1.53 -0.79 -0.20 4.34 4.54 4.90 5.28 6.03 6.17 6.70 6.81
The density of states per eV and atom, smeared by 0.1 eV, against the energy in eV from the valence top. An orbital's share counts only what lies in the atoms' spheres. Energies with no states are left out. Columns: total, O p, Si p, Sn p.
-8.0: 0.32 0.18 0.04 0.00
-7.8: 0.21 0.12 0.03 0.00
-7.6: 0.09 0.05 0.01 0.00
-7.4: 0.16 0.09 0.02 0.00
-7.2: 0.45 0.25 0.07 0.00
-7.0: 0.63 0.37 0.10 0.00
-6.8: 0.44 0.26 0.06 0.00
-6.6: 0.35 0.20 0.04 0.00
-6.4: 0.46 0.27 0.05 0.00
-6.2: 0.42 0.25 0.04 0.00
-6.0: 0.13 0.08 0.01 0.00
-5.8: 0.01 0.00 0.00 0.00
-5.6: 0.06 0.03 0.00 0.00
-5.4: 0.39 0.22 0.02 0.01
-5.2: 0.41 0.23 0.02 0.01
-5.0: 0.29 0.16 0.01 0.00
-4.8: 0.60 0.34 0.02 0.00
-4.6: 0.62 0.36 0.02 0.01
-4.4: 0.76 0.45 0.02 0.01
-4.2: 0.66 0.41 0.02 0.01
-4.0: 0.67 0.43 0.01 0.01
-3.8: 0.80 0.52 0.01 0.01
-3.6: 0.73 0.48 0.01 0.01
-3.4: 0.69 0.46 0.01 0.01
-3.2: 0.68 0.46 0.01 0.00
-3.0: 0.81 0.56 0.01 0.01
-2.8: 0.89 0.62 0.01 0.01
-2.6: 0.97 0.69 0.01 0.01
-2.4: 0.92 0.66 0.01 0.01
-2.2: 0.82 0.60 0.00 0.00
-2.0: 0.82 0.60 0.00 0.01
-1.8: 0.34 0.25 0.00 0.00
-1.6: 0.52 0.38 0.00 0.00
-1.4: 0.12 0.09 0.00 0.00
-1.2: 0.04 0.02 0.00 0.00
-1.0: 0.09 0.03 0.00 0.01
-0.8: 0.08 0.03 0.00 0.01
-0.6: 0.10 0.04 0.00 0.01
-0.4: 0.14 0.05 0.00 0.01
-0.2: 0.14 0.05 0.00 0.01
0.0: 0.11 0.04 0.00 0.01
0.2: 0.01 0.00 0.00 0.00
3.8: 0.01 0.00 0.00 0.00
4.0: 0.05 0.00 0.00 0.01
4.2: 0.14 0.01 0.00 0.04
4.4: 0.20 0.02 0.00 0.05
4.6: 0.20 0.03 0.00 0.04
4.8: 0.19 0.03 0.00 0.04
5.0: 0.11 0.02 0.00 0.02
5.2: 0.20 0.03 0.00 0.04
5.4: 0.22 0.03 0.00 0.04
5.6: 0.16 0.02 0.00 0.03
5.8: 0.23 0.04 0.00 0.06
6.0: 0.30 0.05 0.00 0.08
6.2: 0.13 0.02 0.00 0.03
6.4: 0.12 0.02 0.00 0.02
6.6: 0.16 0.02 0.00 0.02
6.8: 0.15 0.02 0.00 0.02
7.0: 0.27 0.04 0.01 0.03
7.2: 0.23 0.03 0.01 0.02
7.4: 0.26 0.04 0.01 0.02
7.6: 0.27 0.04 0.01 0.01
7.8: 0.29 0.04 0.01 0.01
8.0: 0.28 0.04 0.01 0.01
8.2: 0.37 0.05 0.02 0.01
8.4: 0.51 0.06 0.04 0.02
8.6: 0.56 0.07 0.04 0.02
8.8: 0.68 0.09 0.05 0.02
9.0: 0.61 0.08 0.05 0.01
9.2: 0.56 0.08 0.05 0.01
9.4: 0.52 0.07 0.04 0.01
9.6: 0.56 0.08 0.04 0.01
9.8: 0.53 0.08 0.04 0.01
10.0: 0.55 0.09 0.04 0.02
10.2: 0.51 0.08 0.03 0.01
10.4: 0.46 0.08 0.03 0.01

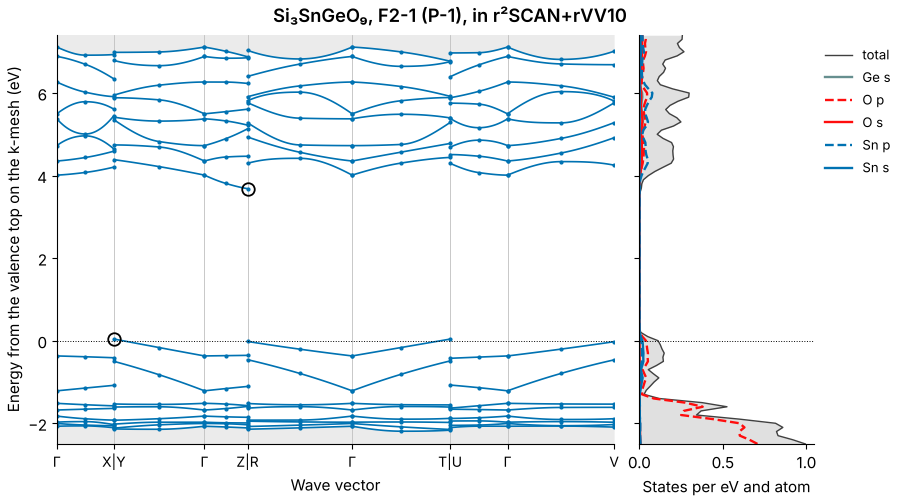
Bands and density of states of F2-1, in its cell of 28 atoms. The gap is 3.64 eV and indirect. The valence top lies at Y with most weight on O p, and the conduction bottom at Z with most on Sn p. Dots are calculated levels and lines join them in order of energy; only 16 bands round the valence top were kept, and any others lie in the grey areas. Rings mark the band edges.

F2-123, an ordering of polymorph F2, has 56 atoms in the cell that was calculated.
Its relaxation, from the learned potential's structure, with the volume in Å³/atom, the pressure in GPa, the largest force in eV/Å and the energy in meV/atom above the last step's:
15.153 +3.45 5.918 +68.59
14.852 +3.59 5.929 +67.46
14.713 +2.69 4.431 +39.76
15.021 +1.96 3.600 +28.03
14.825 +1.31 2.112 +11.68
14.926 +0.86 1.488 +5.64
15.142 +0.30 0.742 +2.89
15.005 -0.06 0.379 +1.25
14.867 -0.31 0.389 +1.48
14.996 -0.09 0.631 +1.65
14.878 0.00 0.427 +1.06
14.938 -0.15 0.592 +1.71
14.878 0.00 0.427 +1.06
14.582 +0.38 0.409 +1.42
14.871 -0.05 0.169 +0.05
14.935 -0.08 0.088 +0.18
14.916 -0.10 0.053 +0.01
14.893 -0.34 0.023 -0.01
14.659 -0.02 0.281 +1.04
14.794 +0.19 0.065 +0.05
14.828 -0.40 0.047 -0.02
14.933 -0.81 0.369 +1.53
14.838 +0.06 0.032 0.00
Relaxed:
P1; a 9.475, b 9.728, c 11.141, α 88.0, β 69.6, γ 61.0
Si 0.293 0.697 0.397
Si 0.136 0.778 0.688
Si 0.693 0.801 0.610
Si 0.311 0.944 0.739
Si 0.879 0.224 0.313
Si 0.309 0.195 0.393
Si 0.123 0.278 0.687
Si 0.689 0.308 0.607
Si 0.306 0.440 0.738
Si 0.732 0.525 0.752
Si 0.690 0.071 0.264
Si 0.269 0.972 0.250
Sn 0.305 0.144 0.990
Sn 0.693 0.344 0.004
Sn 0.305 0.648 0.980
Sn 0.694 0.854 0.024
Ge 0.854 0.730 0.314
Ge 0.743 0.024 0.757
Ge 0.683 0.553 0.256
Ge 0.246 0.478 0.242
O 0.586 0.043 0.905
O 0.328 0.971 0.872
O 0.827 0.687 0.471
O 0.170 0.807 0.539
O 0.262 0.803 0.741
O 0.720 0.694 0.724
O 0.737 0.939 0.625
O 0.171 0.600 0.700
O 0.281 0.804 0.282
O 0.702 0.726 0.261
O 0.225 0.577 0.381
O 0.832 0.918 0.305
O 0.495 0.883 0.616
O 0.937 0.904 0.781
O 0.493 0.594 0.389
O 0.060 0.590 0.205
O 0.409 0.462 0.099
O 0.683 0.522 0.107
O 0.589 0.537 0.890
O 0.322 0.471 0.871
O 0.826 0.208 0.465
O 0.171 0.293 0.535
O 0.237 0.314 0.747
O 0.737 0.201 0.718
O 0.710 0.459 0.632
O 0.160 0.100 0.709
O 0.260 0.298 0.281
O 0.758 0.199 0.252
O 0.293 0.041 0.367
O 0.855 0.398 0.291
O 0.495 0.363 0.618
O 0.918 0.404 0.764
O 0.501 0.146 0.384
O 0.082 0.090 0.239
O 0.410 0.956 0.109
O 0.675 0.034 0.133
Si has 4 O at 1.59–1.64 Å; Sn has 3 O at 2.05–2.26 Å; Ge has 4 O at 1.71–1.78 Å.
By those neighbours, the Si polyhedra share corners with one another and form sheets; the Sn polyhedra share edges with one another and form isolated groups; the Ge polyhedra share corners with one another and form isolated groups. All the bonds between cations and anions together form a three-dimensional network.

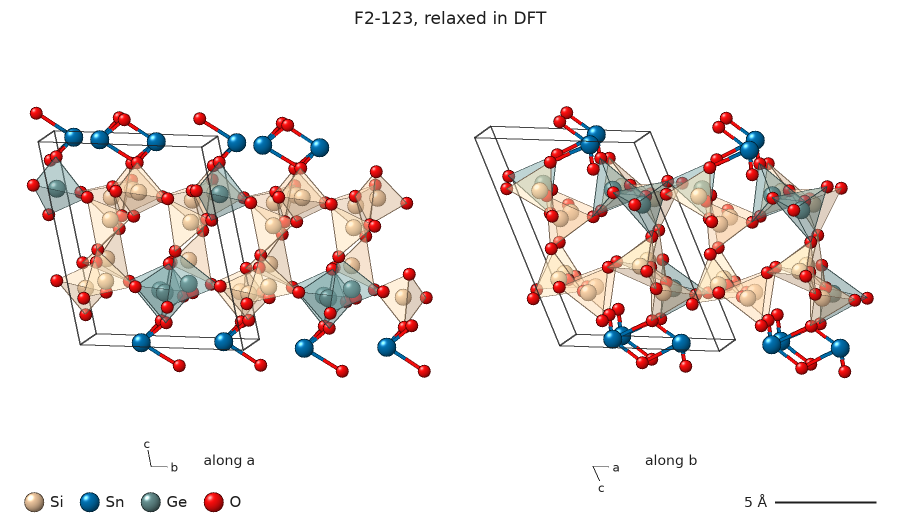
F2-123, relaxed in DFT, seen along a (left) and along b (right), with its conventional cell outlined. Polyhedra are drawn round Si and Ge.

Volume 14.84 Å³/atom. Energy +6.2 meV/atom above DFT's lowest, where the learned potential had +3.1 above its own lowest of these.
On the final k-mesh, 3×3×3, the largest force is 0.038 eV/Å.
The gap is 3.55 eV, and the smallest direct one 3.62 eV.
The valence top lies at k = (0.333, 0.000, 0.000) in the calculated cell's axes, and is, by the weights at the k-mesh's own edge, 53% O p, 27% Sn s and 17% Sn p. Its inverse masses along x, y and z are 0.30, 0.38 and 0.02 per electron mass.
The conduction bottom lies at k = (0.000, 0.000, 0.333) in the calculated cell's axes, and is, by the weights at the k-mesh's own edge, 29% Sn p, 26% O s, 19% O p, 18% Ge s and 4% Si s. Its inverse masses along x, y and z are 1.25, 1.51 and 1.17 per electron mass.
The relaxation and the bands in r²SCAN+rVV10 took 14584 s on 16 CPU cores (Intel(R) Xeon(R) Processor), not counting earlier runs of it.
In our DFT code, on that code's own k-mesh, r²SCAN without rVV10 gives a gap of 3.54 eV and the hybrid with 35.3% exact exchange 5.95 eV. That share is 1/ε∞, with ε∞ = 2.83 from r²SCAN's linear response for F1-1, since this one's own ε∞ wasn't calculated. Adding the shift gives 5.96 eV.
The density of states per eV and atom, smeared by 0.1 eV, against the energy in eV from the valence top. An orbital's share counts only what lies in the atoms' spheres. Energies with no states are left out. Columns: total, Sn p, Si p, O p.
-8.0: 0.26 0.00 0.03 0.14
-7.8: 0.24 0.00 0.03 0.13
-7.6: 0.14 0.00 0.02 0.08
-7.4: 0.16 0.00 0.02 0.09
-7.2: 0.35 0.00 0.05 0.20
-7.0: 0.55 0.00 0.08 0.31
-6.8: 0.57 0.00 0.08 0.33
-6.6: 0.57 0.00 0.08 0.35
-6.4: 0.44 0.00 0.05 0.27
-6.2: 0.22 0.00 0.02 0.13
-6.0: 0.12 0.00 0.01 0.07
-5.8: 0.03 0.00 0.00 0.02
-5.6: 0.06 0.00 0.01 0.04
-5.4: 0.35 0.01 0.03 0.20
-5.2: 0.39 0.01 0.02 0.22
-5.0: 0.33 0.00 0.01 0.18
-4.8: 0.63 0.00 0.02 0.35
-4.6: 0.58 0.01 0.02 0.34
-4.4: 0.69 0.01 0.02 0.41
-4.2: 0.67 0.01 0.02 0.41
-4.0: 0.69 0.01 0.01 0.44
-3.8: 0.77 0.01 0.01 0.50
-3.6: 0.77 0.01 0.01 0.51
-3.4: 0.74 0.01 0.01 0.50
-3.2: 0.82 0.01 0.01 0.56
-3.0: 0.85 0.00 0.01 0.59
-2.8: 0.84 0.00 0.01 0.59
-2.6: 1.00 0.01 0.01 0.71
-2.4: 0.88 0.00 0.01 0.64
-2.2: 0.75 0.00 0.00 0.55
-2.0: 0.72 0.00 0.00 0.52
-1.8: 0.37 0.00 0.00 0.27
-1.6: 0.49 0.00 0.00 0.35
-1.4: 0.17 0.00 0.00 0.13
-1.2: 0.03 0.00 0.00 0.01
-1.0: 0.11 0.01 0.00 0.04
-0.8: 0.09 0.01 0.00 0.03
-0.6: 0.12 0.01 0.00 0.04
-0.4: 0.08 0.01 0.00 0.03
-0.2: 0.18 0.02 0.00 0.06
0.0: 0.11 0.01 0.00 0.04
0.2: 0.01 0.00 0.00 0.00
3.6: 0.01 0.00 0.00 0.00
3.8: 0.07 0.01 0.00 0.01
4.0: 0.08 0.01 0.00 0.01
4.2: 0.13 0.03 0.00 0.02
4.4: 0.10 0.02 0.00 0.01
4.6: 0.20 0.04 0.00 0.03
4.8: 0.14 0.03 0.00 0.02
5.0: 0.20 0.04 0.00 0.02
5.2: 0.18 0.03 0.00 0.03
5.4: 0.14 0.03 0.00 0.02
5.6: 0.18 0.04 0.00 0.03
5.8: 0.22 0.05 0.00 0.04
6.0: 0.25 0.05 0.00 0.04
6.2: 0.24 0.05 0.00 0.04
6.4: 0.15 0.03 0.00 0.02
6.6: 0.17 0.02 0.00 0.02
6.8: 0.24 0.03 0.00 0.03
7.0: 0.26 0.03 0.01 0.04
7.2: 0.18 0.02 0.00 0.02
7.4: 0.22 0.01 0.01 0.03
7.6: 0.28 0.01 0.01 0.04
7.8: 0.31 0.01 0.01 0.04
8.0: 0.35 0.01 0.02 0.05
8.2: 0.40 0.01 0.02 0.05
8.4: 0.47 0.01 0.04 0.06
8.6: 0.54 0.01 0.04 0.07
8.8: 0.53 0.01 0.04 0.07
9.0: 0.55 0.01 0.04 0.07
9.2: 0.58 0.01 0.05 0.08
9.4: 0.57 0.01 0.05 0.08
9.6: 0.56 0.02 0.04 0.08
9.8: 0.51 0.02 0.04 0.08
10.0: 0.46 0.01 0.03 0.07
10.2: 0.44 0.01 0.03 0.07
10.4: 0.42 0.01 0.03 0.07

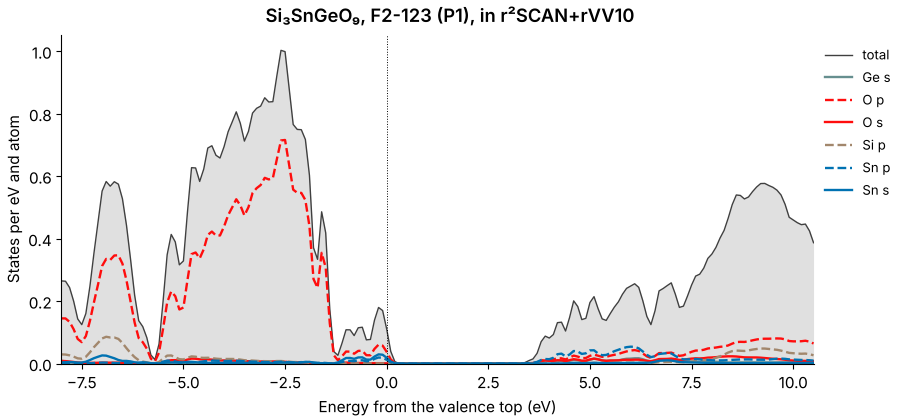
Density of states of F2-123, smeared by 0.1 eV. The gap on the k-mesh is 3.55 eV. The valence top has most weight on O p, and the conduction bottom on Sn p. No bands along a path were calculated for this cell of 56 atoms.
